# Powder patterns and thermal motion: ThMn3Re2, polymorph F3

DFT here is VASP in r²SCAN+rVV10.

ThMn3Re2 is treated as an alloy, with no charges.

The potential here is PET-OMat (pet-omat-s v1.0.0), an open one that learned PBE and covers these elements. It has no spin–orbit coupling, and no bar covers that. Th is given a mass of 232.04, and the heat and damage of radioactive decay are left out.

A powder pattern is how a laboratory would recognise the phase. The lines' places follow from the cell by Bragg's law, λ = 2d sin θ, and their strengths from the structure factor F = Σ f·exp(−2π² g·U·g)·exp(2πi g·r), summed over the atoms. Here g is the reciprocal vector of length 1/d, r an atom's place, U its tensor of mean square displacements, and f its scattering strength. For X-rays f starts at the atomic number and falls with sin θ/λ, and for neutrons it's a fixed length, which doesn't grow with the atomic number. Both come from standard tables for neutral, natural atoms. The wavelength is set to λ = 1.5406 Å (copper Kα₁) throughout.

Polymorph F3 is an ensemble of orderings. Patterns were simulated for ordering F3-1 (P1, 36 atoms) and ordering F3-3 (Cm, 36 atoms), which stand for 89% and 11% of its weight at 300 K, each for itself and for any uncalculated orderings that are assigned to it. The drawn pattern is their sum with those weights. Each is a periodic ordering, so disorder within a crystal isn't included.

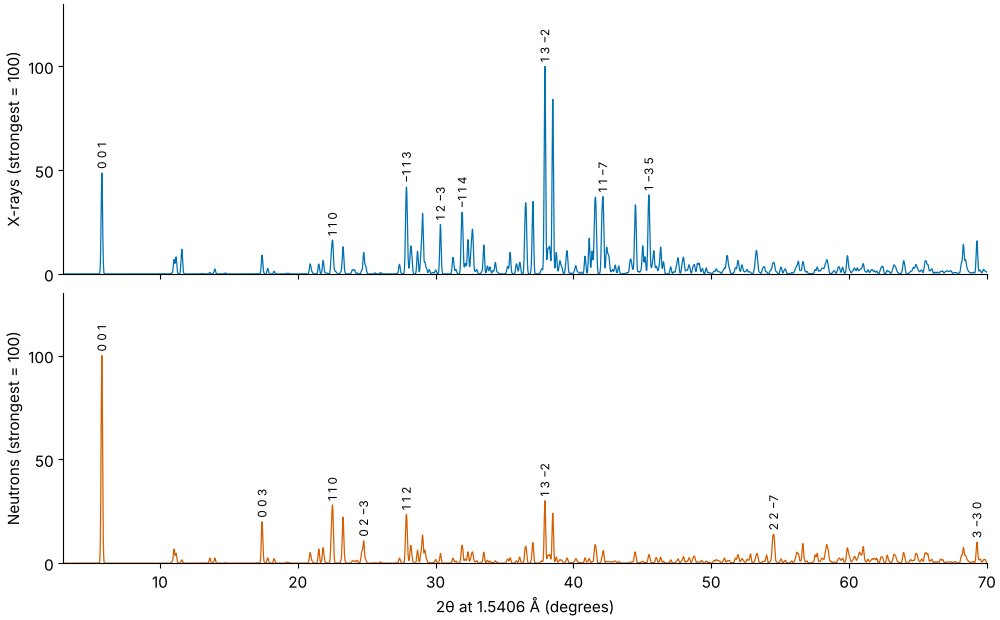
The calculated powder pattern of ordering F3-1 and ordering F3-3, added by their weights as separate crystallites, for X-rays (top) and neutrons (bottom). Lines are given a full width of 0.12°, and some strong peaks are labelled, in the conventional cell of ordering F3-1, by the reflection that adds the most at their top.

## Ordering F3-1

DFT's static cell, in P1, has a = 4.655, b = 8.228 and c = 15.831 Å, with α = 103.3°, β = 98.1° and γ = 90.0°. The thermal strain comes from PET-OMat's phonons in twelve strained cells. To first order it is the elastic compliance times Σ E·γ/V, where E is a mode's energy with its zero-point part, γ its Grüneisen tensor and V the volume. At 300 K that gives 0.37%, 0.29% and 0.31% along a, b and c. The cell then has a = 4.672, b = 8.252 and c = 15.882 Å, with α = 103.5°, β = 98.3° and γ = 90.0°, which is 0.8% larger in volume. The fractional coordinates are left as DFT's.

### Thermal motion

An atom of mass m has U = Σ E·e·e*/(m·ω²), averaged over the mesh's wave vectors and summed over the branches, where E is a mode's energy with its zero-point part and e the atom's part of its eigenvector. These come from PET-OMat's harmonic phonons, on a mesh of 14×8×4. A finite mesh misses a little of the longest waves' motion. At 300 K the distinct sites have the following, in Å², with B = 8π²U for the mean.

| Element and Wyckoff letter | x | y | z | Least U | Middle | Greatest | Mean U | B |
| --- | --- | --- | --- | --- | --- | --- | --- | --- |
| Mn a | 0.3167 | 0.9851 | 0.6688 | 0.0077 | 0.0097 | 0.0167 | 0.0114 | 0.90 |
| Mn a | 0.8630 | 0.4276 | 0.2151 | 0.0035 | 0.0042 | 0.0055 | 0.0044 | 0.35 |
| Mn a | 0.1224 | 0.1812 | 0.2254 | 0.0036 | 0.0039 | 0.0052 | 0.0043 | 0.34 |
| Mn a | 0.0558 | 0.2830 | 0.0920 | 0.0040 | 0.0042 | 0.0045 | 0.0043 | 0.34 |
| Mn a | 0.3730 | 0.4279 | 0.2143 | 0.0035 | 0.0043 | 0.0055 | 0.0044 | 0.35 |
| Mn a | 0.6875 | 0.5758 | 0.3625 | 0.0049 | 0.0053 | 0.0070 | 0.0057 | 0.45 |
| Mn a | 0.2412 | 0.1446 | 0.9635 | 0.0036 | 0.0043 | 0.0063 | 0.0047 | 0.37 |
| Mn a | 0.9930 | 0.3956 | 0.9657 | 0.0036 | 0.0040 | 0.0057 | 0.0044 | 0.35 |
| Mn a | 0.7359 | 0.1442 | 0.9640 | 0.0035 | 0.0043 | 0.0054 | 0.0044 | 0.35 |
| Mn a | 0.9434 | 0.8651 | 0.8872 | 0.0047 | 0.0048 | 0.0049 | 0.0048 | 0.38 |
| Mn a | 0.3705 | 0.9355 | 0.2268 | 0.0037 | 0.0039 | 0.0056 | 0.0044 | 0.35 |
| Mn a | 0.6216 | 0.6746 | 0.2170 | 0.0037 | 0.0041 | 0.0051 | 0.0043 | 0.34 |
| Mn a | 0.5626 | 0.7919 | 0.0969 | 0.0040 | 0.0042 | 0.0046 | 0.0043 | 0.34 |
| Mn a | 0.8764 | 0.9351 | 0.2257 | 0.0037 | 0.0039 | 0.0057 | 0.0044 | 0.35 |
| Mn a | 0.4216 | 0.6769 | 0.8210 | 0.0047 | 0.0049 | 0.0051 | 0.0049 | 0.39 |
| Mn a | 0.7585 | 0.6451 | 0.9648 | 0.0034 | 0.0042 | 0.0056 | 0.0044 | 0.35 |
| Mn a | 0.4911 | 0.9043 | 0.9700 | 0.0035 | 0.0042 | 0.0056 | 0.0044 | 0.35 |
| Mn a | 0.2456 | 0.6463 | 0.9613 | 0.0035 | 0.0041 | 0.0057 | 0.0044 | 0.35 |
| Re a | 0.6575 | 0.2271 | 0.2994 | 0.0036 | 0.0042 | 0.0048 | 0.0042 | 0.33 |
| Re a | 0.4540 | 0.3603 | 0.8851 | 0.0034 | 0.0039 | 0.0044 | 0.0039 | 0.31 |
| Re a | 0.5454 | 0.4455 | 0.0604 | 0.0036 | 0.0038 | 0.0040 | 0.0038 | 0.30 |
| Re a | 0.9196 | 0.1601 | 0.8142 | 0.0042 | 0.0044 | 0.0054 | 0.0047 | 0.37 |
| Re a | 0.4285 | 0.0053 | 0.8216 | 0.0047 | 0.0052 | 0.0068 | 0.0056 | 0.44 |
| Re a | 0.5713 | 0.1335 | 0.1209 | 0.0035 | 0.0035 | 0.0040 | 0.0037 | 0.29 |
| Re a | 0.1863 | 0.4191 | 0.3604 | 0.0039 | 0.0042 | 0.0048 | 0.0043 | 0.34 |
| Re a | 0.0474 | 0.9445 | 0.0688 | 0.0036 | 0.0036 | 0.0042 | 0.0038 | 0.30 |
| Re a | 0.6859 | 0.8856 | 0.3669 | 0.0047 | 0.0054 | 0.0066 | 0.0056 | 0.44 |
| Re a | 0.9162 | 0.4878 | 0.8173 | 0.0042 | 0.0044 | 0.0059 | 0.0048 | 0.38 |
| Re a | 0.0783 | 0.6361 | 0.1211 | 0.0035 | 0.0036 | 0.0039 | 0.0037 | 0.29 |
| Re a | 0.1600 | 0.7072 | 0.2994 | 0.0035 | 0.0040 | 0.0042 | 0.0039 | 0.31 |
| Th a | 0.3431 | 0.3505 | 0.6899 | 0.0058 | 0.0097 | 0.0155 | 0.0103 | 0.82 |
| Th a | 0.7480 | 0.4051 | 0.5024 | 0.0075 | 0.0105 | 0.0142 | 0.0107 | 0.85 |
| Th a | 0.8500 | 0.7450 | 0.6955 | 0.0051 | 0.0067 | 0.0153 | 0.0090 | 0.71 |
| Th a | 0.7788 | 0.0560 | 0.5786 | 0.0084 | 0.0137 | 0.0181 | 0.0134 | 1.06 |
| Th a | 0.2457 | 0.7325 | 0.4975 | 0.0057 | 0.0087 | 0.0134 | 0.0093 | 0.73 |
| Th a | 0.2093 | 0.1024 | 0.4211 | 0.0053 | 0.0063 | 0.0075 | 0.0063 | 0.50 |

| T (K) | Mean U of Mn | Mean U of Re | Mean U of Th |
| --- | --- | --- | --- |
| 0 | 0.0016 | 0.0008 | 0.0012 |
| 100 | 0.0022 | 0.0016 | 0.0034 |
| 200 | 0.0035 | 0.0029 | 0.0066 |
| 300 | 0.0049 | 0.0043 | 0.0098 |
| 400 | 0.0064 | 0.0057 | 0.0131 |
| 600 | 0.0095 | 0.0085 | 0.0196 |
| 900 | 0.0141 | 0.0128 | 0.0294 |

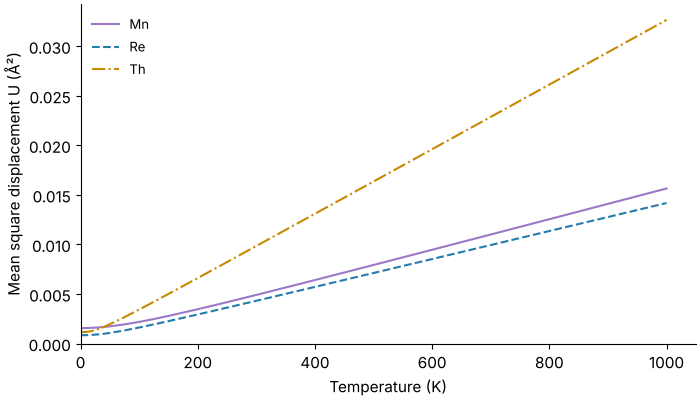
The harmonic mean square displacement along one direction in ordering F3-1, averaged over directions and over each element's atoms. What remains at 0 K is zero-point motion.

### The strongest X-ray line, worked through

For 2 0 −1, d = 2.3361 Å, so 2θ = 38.51° and sin θ/λ = 0.2140 per Å. Each element's sum is over its atoms in the calculated cell of 36, and holds their phases and thermal factors.

| Element | f (electrons) | Sum, real part | Imaginary part |
| --- | --- | --- | --- |
| Mn | 18.55 | 1.944 | −0.405 |
| Re | 62.30 | 11.694 | 1.636 |
| Th | 73.76 | 5.735 | −0.211 |

Adding f times each sum gives |F| = 1190.3 electrons. The line's strength is |F|² times the number of equivalent reflections, 2, times the Lorentz and polarisation factor (1 + cos²2θ)/(sin²θ·cos θ) = 15.7. Neutrons have the same form without the factor 1 + cos²2θ.

### Lines

From 2θ = 3.1° to 70°, 275 distinct reflections reach 1% of the strongest for X-rays or for neutrons. These are the 150 strongest. Reflections that overlap are listed apart.

| h k l | d (Å) | 2θ (°) | Equivalents | X-ray F (electrons) | X-ray strength (strongest = 100) | Neutron F (fm) | Neutron strength (strongest = 100) |
| --- | --- | --- | --- | --- | --- | --- | --- |
| 0 0 1 | 15.2683 | 5.78 | 2 | 116.3 | 47.6 | 49.5 | 100.0 |
| 0 1 0 | 8.0182 | 11.03 | 2 | 92.8 | 8.3 | 25.4 | 7.3 |
| 0 1 −1 | 7.9109 | 11.18 | 2 | 102.7 | 9.9 | 21.4 | 5.0 |
| 0 0 2 | 7.6342 | 11.58 | 2 | 118.9 | 12.3 | 12.1 | 1.5 |
| 0 0 3 | 5.0894 | 17.41 | 2 | 167.4 | 10.6 | 67.8 | 21.0 |
| 0 1 2 | 4.9726 | 17.82 | 2 | 94.4 | 3.2 | 25.2 | 2.8 |
| 1 0 1 | 4.2501 | 20.88 | 2 | 110.7 | 3.2 | 30.8 | 3.1 |
| 1 0 −2 | 4.2424 | 20.92 | 2 | 107.6 | 3.0 | 30.1 | 2.9 |
| 0 2 −1 | 4.1247 | 21.53 | 2 | 153.9 | 5.8 | 49.3 | 7.4 |
| 1 1 −1 | 4.0662 | 21.84 | 2 | 125.9 | 3.8 | 36.1 | 3.8 |
| 1 −1 0 | 4.0647 | 21.85 | 2 | 125.4 | 3.7 | 36.4 | 3.9 |
| 0 2 −2 | 3.9554 | 22.46 | 2 | 175.1 | 6.9 | 61.1 | 10.4 |
| 1 1 0 | 3.9442 | 22.52 | 2 | 199.6 | 8.9 | 70.7 | 13.9 |
| −1 1 1 | 3.9388 | 22.56 | 2 | 196.4 | 8.6 | 70.1 | 13.6 |
| 0 0 4 | 3.8171 | 23.28 | 2 | 221.4 | 10.2 | 85.4 | 18.9 |
| 0 1 −4 | 3.8144 | 23.30 | 2 | 148.6 | 4.6 | 35.7 | 3.3 |
| 1 1 1 | 3.6118 | 24.63 | 2 | 86.8 | 1.4 | 39.7 | 3.7 |
| −1 1 2 | 3.6044 | 24.68 | 2 | 60.6 | 0.7 | 37.4 | 3.3 |
| 0 2 −3 | 3.5890 | 24.79 | 2 | 258.2 | 12.1 | 69.9 | 11.3 |
| 1 −1 2 | 3.5714 | 24.91 | 2 | 127.2 | 2.9 | 20.9 | 1.0 |
| 1 1 2 | 3.2007 | 27.85 | 2 | 452.2 | 29.1 | 90.8 | 15.2 |
| −1 1 3 | 3.1934 | 27.92 | 2 | 449.0 | 28.6 | 89.7 | 14.8 |
| 1 0 3 | 3.1924 | 27.93 | 2 | 170.2 | 4.1 | 28.3 | 1.5 |
| 1 0 −4 | 3.1848 | 27.99 | 2 | 157.5 | 3.5 | 24.8 | 1.1 |
| 0 2 −4 | 3.1633 | 28.19 | 2 | 223.6 | 6.9 | 55.8 | 5.6 |
| 1 −1 3 | 3.1590 | 28.23 | 2 | 217.4 | 6.5 | 38.2 | 2.6 |
| 1 1 −4 | 3.1534 | 28.28 | 2 | 205.4 | 5.8 | 37.6 | 2.5 |
| 0 1 −5 | 3.1088 | 28.69 | 2 | 313.6 | 13.1 | 62.6 | 6.8 |
| 1 2 −1 | 3.0838 | 28.93 | 2 | 194.8 | 5.0 | 36.8 | 2.3 |
| 1 −2 0 | 3.0815 | 28.95 | 2 | 208.2 | 5.7 | 39.8 | 2.7 |
| 1 2 −2 | 3.0704 | 29.06 | 2 | 365.8 | 17.4 | 64.8 | 7.1 |
| 1 −2 1 | 3.0701 | 29.06 | 2 | 354.4 | 16.3 | 63.8 | 6.9 |
| 0 0 5 | 3.0537 | 29.22 | 2 | 225.2 | 6.5 | 62.9 | 6.7 |
| 1 −2 2 | 2.9430 | 30.35 | 2 | 343.9 | 14.0 | 39.7 | 2.5 |
| 1 2 −3 | 2.9416 | 30.36 | 2 | 355.6 | 15.0 | 40.6 | 2.6 |
| 1 1 3 | 2.8044 | 31.88 | 2 | 451.1 | 21.7 | 62.9 | 5.7 |
| −1 1 4 | 2.7980 | 31.96 | 2 | 484.9 | 24.9 | 68.2 | 6.6 |
| 1 2 1 | 2.7836 | 32.13 | 2 | 176.5 | 3.3 | 28.8 | 1.2 |
| −1 2 2 | 2.7790 | 32.18 | 2 | 190.4 | 3.8 | 30.2 | 1.3 |
| 1 −1 4 | 2.7672 | 32.33 | 2 | 224.3 | 5.2 | 29.3 | 1.2 |
| 0 2 −5 | 2.7649 | 32.35 | 2 | 331.5 | 11.4 | 53.3 | 4.0 |
| 1 1 −5 | 2.7620 | 32.39 | 2 | 222.0 | 5.1 | 29.1 | 1.2 |
| 1 0 4 | 2.7485 | 32.55 | 2 | 232.5 | 5.5 | 29.5 | 1.2 |
| 0 3 −1 | 2.7453 | 32.59 | 2 | 242.0 | 6.0 | 35.7 | 1.7 |
| 1 0 −5 | 2.7423 | 32.63 | 2 | 219.6 | 4.9 | 28.7 | 1.1 |
| 1 −2 3 | 2.7380 | 32.68 | 2 | 338.2 | 11.6 | 43.0 | 2.5 |
| 1 2 −4 | 2.7354 | 32.71 | 2 | 331.0 | 11.0 | 40.8 | 2.3 |
| 0 3 0 | 2.6727 | 33.50 | 2 | 418.4 | 16.8 | 66.3 | 5.7 |
| 0 1 5 | 2.6526 | 33.76 | 2 | 220.9 | 4.6 | 35.0 | 1.6 |
| 0 1 −6 | 2.6101 | 34.33 | 2 | 248.7 | 5.6 | 26.7 | 0.9 |
| 0 3 1 | 2.5329 | 35.41 | 2 | 366.7 | 11.4 | 46.1 | 2.5 |
| 0 2 4 | 2.4863 | 36.10 | 2 | 245.8 | 4.9 | 50.3 | 2.9 |
| 1 1 4 | 2.4599 | 36.50 | 2 | 589.9 | 27.6 | 73.8 | 6.1 |
| −1 1 5 | 2.4546 | 36.58 | 2 | 609.5 | 29.4 | 74.8 | 6.2 |
| 1 −1 5 | 2.4285 | 36.99 | 2 | 211.4 | 3.4 | 37.8 | 1.5 |
| 1 1 −6 | 2.4241 | 37.06 | 2 | 200.6 | 3.1 | 36.3 | 1.4 |
| 0 2 −6 | 2.4235 | 37.07 | 2 | 702.8 | 37.9 | 90.4 | 8.9 |
| 1 3 −2 | 2.3703 | 37.93 | 2 | 917.6 | 61.5 | 125.9 | 16.5 |
| 1 −3 1 | 2.3694 | 37.94 | 2 | 907.2 | 60.0 | 126.3 | 16.5 |
| 0 3 2 | 2.3548 | 38.19 | 2 | 266.6 | 5.1 | 33.7 | 1.2 |
| 1 3 −1 | 2.3509 | 38.25 | 2 | 290.1 | 6.0 | 42.3 | 1.8 |
| 1 −3 0 | 2.3492 | 38.28 | 2 | 294.0 | 6.2 | 39.6 | 1.6 |
| 2 0 −1 | 2.3361 | 38.51 | 2 | 1190.3 | 100.0 | 160.1 | 25.9 |
| 0 3 −5 | 2.2987 | 39.16 | 2 | 236.6 | 3.8 | 39.2 | 1.5 |
| 1 3 0 | 2.2794 | 39.50 | 2 | 287.7 | 5.5 | 34.1 | 1.1 |
| −1 3 1 | 2.2770 | 39.55 | 2 | 290.3 | 5.6 | 34.5 | 1.1 |
| 0 1 6 | 2.2753 | 39.58 | 2 | 258.4 | 4.4 | 29.9 | 0.9 |
| 0 1 −7 | 2.2434 | 40.16 | 2 | 228.0 | 3.3 | 23.0 | 0.5 |
| 0 2 5 | 2.1921 | 41.15 | 2 | 574.4 | 20.1 | 43.4 | 1.7 |
| 0 0 7 | 2.1812 | 41.36 | 2 | 465.8 | 13.1 | 28.0 | 0.7 |
| 1 1 5 | 2.1721 | 41.54 | 2 | 680.3 | 27.6 | 87.5 | 6.7 |
| 1 3 1 | 2.1689 | 41.61 | 2 | 252.0 | 3.8 | 10.4 | 0.1 |
| −1 1 6 | 2.1677 | 41.63 | 2 | 653.3 | 25.3 | 85.3 | 6.4 |
| −1 3 2 | 2.1662 | 41.66 | 2 | 279.6 | 4.6 | 14.8 | 0.2 |
| 0 3 3 | 2.1648 | 41.69 | 2 | 242.0 | 3.5 | 29.2 | 0.7 |
| 1 −1 6 | 2.1462 | 42.07 | 2 | 652.8 | 24.7 | 48.0 | 2.0 |
| 1 1 −7 | 2.1425 | 42.14 | 2 | 658.1 | 25.0 | 50.2 | 2.2 |
| 0 2 −7 | 2.1403 | 42.19 | 2 | 553.7 | 17.7 | 74.2 | 4.7 |
| 1 −3 4 | 2.1303 | 42.40 | 2 | 360.5 | 7.4 | 22.5 | 0.4 |
| 1 3 −5 | 2.1290 | 42.42 | 2 | 357.7 | 7.3 | 23.0 | 0.4 |
| 2 0 2 | 2.1250 | 42.51 | 2 | 347.3 | 6.8 | 23.8 | 0.5 |
| 2 0 −4 | 2.1212 | 42.59 | 2 | 373.4 | 7.9 | 22.3 | 0.4 |
| 0 4 −1 | 2.0511 | 44.12 | 2 | 349.9 | 6.4 | 21.8 | 0.4 |
| 1 3 2 | 2.0359 | 44.46 | 2 | 632.0 | 20.4 | 52.5 | 2.2 |
| 2 2 −2 | 2.0331 | 44.53 | 2 | 272.5 | 3.8 | 23.0 | 0.4 |
| −1 3 3 | 2.0331 | 44.53 | 2 | 623.7 | 19.8 | 51.6 | 2.1 |
| 2 −2 0 | 2.0323 | 44.55 | 2 | 275.1 | 3.9 | 23.4 | 0.4 |
| 2 −2 1 | 2.0117 | 45.03 | 2 | 393.1 | 7.7 | 24.9 | 0.5 |
| 2 2 −3 | 2.0113 | 45.04 | 2 | 414.4 | 8.5 | 24.3 | 0.5 |
| 0 4 0 | 2.0045 | 45.20 | 2 | 444.2 | 9.7 | 16.1 | 0.2 |
| 2 0 3 | 1.9947 | 45.43 | 2 | 481.5 | 11.3 | 28.0 | 0.6 |
| 1 −3 5 | 1.9937 | 45.46 | 2 | 596.9 | 17.3 | 38.3 | 1.1 |
| 1 3 −6 | 1.9921 | 45.50 | 2 | 579.0 | 16.3 | 37.6 | 1.1 |
| 2 0 −5 | 1.9904 | 45.54 | 2 | 463.9 | 10.4 | 32.3 | 0.8 |
| 0 4 −4 | 1.9777 | 45.85 | 2 | 478.0 | 10.9 | 13.4 | 0.1 |
| −2 2 2 | 1.9694 | 46.05 | 2 | 253.4 | 3.0 | 49.0 | 1.8 |
| 2 −2 2 | 1.9585 | 46.32 | 2 | 423.0 | 8.3 | 49.1 | 1.8 |
| 2 2 −4 | 1.9572 | 46.35 | 2 | 406.6 | 7.7 | 42.6 | 1.3 |
| 0 2 6 | 1.9499 | 46.54 | 2 | 389.9 | 7.0 | 36.8 | 1.0 |
| 0 4 1 | 1.9295 | 47.06 | 2 | 301.1 | 4.1 | 45.0 | 1.4 |
| 1 1 −8 | 1.9100 | 47.57 | 2 | 258.6 | 2.9 | 29.1 | 0.6 |
| 0 0 8 | 1.9085 | 47.61 | 2 | 353.7 | 5.5 | 46.3 | 1.5 |
| 2 2 1 | 1.8980 | 47.89 | 2 | 306.7 | 4.1 | 36.4 | 0.9 |
| −2 2 3 | 1.8947 | 47.98 | 2 | 285.4 | 3.5 | 40.6 | 1.1 |
| 2 −1 4 | 1.8694 | 48.67 | 2 | 285.0 | 3.4 | 52.9 | 1.9 |
| 2 1 −6 | 1.8657 | 48.77 | 2 | 290.5 | 3.5 | 58.8 | 2.3 |
| 2 0 4 | 1.8576 | 49.00 | 2 | 369.2 | 5.6 | 27.4 | 0.5 |
| 2 0 −6 | 1.8533 | 49.12 | 2 | 342.1 | 4.8 | 23.3 | 0.4 |
| 0 4 2 | 1.8351 | 49.64 | 2 | 275.4 | 3.0 | 37.7 | 0.9 |
| 2 −2 4 | 1.7857 | 51.11 | 2 | 411.0 | 6.3 | 21.7 | 0.3 |
| 2 2 −6 | 1.7832 | 51.19 | 2 | 459.6 | 7.9 | 42.7 | 1.1 |
| 2 3 −1 | 1.7598 | 51.92 | 2 | 350.8 | 4.4 | 67.3 | 2.7 |
| −2 3 1 | 1.7580 | 51.97 | 2 | 354.5 | 4.5 | 62.6 | 2.4 |
| 0 2 7 | 1.7500 | 52.23 | 2 | 311.4 | 3.4 | 42.2 | 1.1 |
| 0 4 3 | 1.7307 | 52.86 | 2 | 39.7 | 0.1 | 85.8 | 4.3 |
| 1 −1 8 | 1.7203 | 53.20 | 2 | 370.9 | 4.7 | 43.0 | 1.1 |
| 2 3 0 | 1.7184 | 53.26 | 2 | 308.3 | 3.2 | 37.9 | 0.8 |
| 1 1 −9 | 1.7176 | 53.29 | 2 | 383.2 | 5.0 | 45.8 | 1.2 |
| −2 3 2 | 1.7160 | 53.34 | 2 | 349.5 | 4.1 | 43.3 | 1.1 |
| 2 2 3 | 1.7044 | 53.74 | 2 | 297.2 | 2.9 | 35.4 | 0.7 |
| 0 0 9 | 1.6965 | 54.01 | 2 | 183.1 | 1.1 | 77.4 | 3.4 |
| 2 −2 5 | 1.6833 | 54.47 | 2 | 361.6 | 4.2 | 140.1 | 10.9 |
| 2 2 −7 | 1.6805 | 54.56 | 2 | 398.4 | 5.1 | 147.3 | 12.1 |
| 1 −4 6 | 1.6325 | 56.31 | 2 | 326.4 | 3.2 | 61.8 | 2.0 |
| 1 4 −7 | 1.6316 | 56.34 | 2 | 330.9 | 3.3 | 66.2 | 2.3 |
| 0 4 4 | 1.6236 | 56.64 | 2 | 379.1 | 4.2 | 131.6 | 9.1 |
| 2 2 4 | 1.6004 | 57.54 | 2 | 298.0 | 2.5 | 91.4 | 4.3 |
| −2 2 6 | 1.5967 | 57.69 | 2 | 292.9 | 2.4 | 92.9 | 4.4 |
| 0 4 −8 | 1.5817 | 58.29 | 2 | 220.8 | 1.3 | 78.1 | 3.1 |
| 2 −2 6 | 1.5795 | 58.38 | 2 | 380.6 | 4.0 | 115.8 | 6.7 |
| 2 2 −8 | 1.5767 | 58.49 | 2 | 308.7 | 2.6 | 102.9 | 5.3 |
| 1 −1 9 | 1.5595 | 59.20 | 2 | 330.7 | 2.9 | 54.8 | 1.5 |
| 1 −4 7 | 1.5435 | 59.88 | 2 | 357.1 | 3.3 | 54.4 | 1.4 |
| 1 4 −8 | 1.5425 | 59.92 | 2 | 387.8 | 3.9 | 59.0 | 1.7 |
| 0 0 10 | 1.5268 | 60.60 | 2 | 356.8 | 3.2 | 58.9 | 1.6 |
| 1 −5 4 | 1.5170 | 61.03 | 2 | 314.8 | 2.5 | 89.1 | 3.7 |
| 1 5 −5 | 1.5169 | 61.04 | 2 | 290.7 | 2.1 | 86.1 | 3.5 |
| 0 3 −10 | 1.4858 | 62.46 | 2 | 355.9 | 3.0 | 52.0 | 1.2 |
| 0 4 −9 | 1.4789 | 62.78 | 2 | 243.9 | 1.4 | 87.7 | 3.4 |
| 3 1 1 | 1.4686 | 63.27 | 2 | 358.9 | 3.0 | 81.8 | 3.0 |
| 1 1 9 | 1.4366 | 64.85 | 2 | 378.3 | 3.1 | 94.3 | 3.8 |
| −1 1 10 | 1.4346 | 64.95 | 2 | 362.0 | 2.9 | 89.0 | 3.4 |
| −3 1 5 | 1.4216 | 65.62 | 2 | 389.3 | 3.2 | 70.4 | 2.1 |
| 0 2 −11 | 1.4196 | 65.73 | 2 | 366.3 | 2.8 | 84.9 | 3.0 |
| 0 6 −3 | 1.3749 | 68.15 | 2 | 485.1 | 4.6 | 89.7 | 3.2 |
| 0 6 −2 | 1.3727 | 68.27 | 2 | 409.3 | 3.3 | 61.2 | 1.5 |
| 3 1 3 | 1.3723 | 68.30 | 2 | 448.2 | 3.9 | 67.4 | 1.8 |
| −3 1 6 | 1.3695 | 68.45 | 2 | 489.3 | 4.7 | 71.9 | 2.0 |
| 3 3 −3 | 1.3554 | 69.27 | 2 | 733.6 | 10.2 | 119.6 | 5.6 |
| 3 −3 0 | 1.3549 | 69.30 | 2 | 711.2 | 9.6 | 121.0 | 5.7 |

## Ordering F3-3

DFT's static cell, in Cm, has a = 30.653, b = 4.637 and c = 8.192 Å, with α = 90.0°, β = 98.1° and γ = 90.0°. The thermal strain comes from PET-OMat's phonons in twelve strained cells. To first order it is the elastic compliance times Σ E·γ/V, where E is a mode's energy with its zero-point part, γ its Grüneisen tensor and V the volume. At 300 K that gives 0.26%, 0.12% and 0.40% along a, b and c. The cell then has a = 30.731, b = 4.643 and c = 8.225 Å, with α = 90.0°, β = 98.3° and γ = 90.0°, which is 0.7% larger in volume. The fractional coordinates are left as DFT's.

### Thermal motion

An atom of mass m has U = Σ E·e·e*/(m·ω²), averaged over the mesh's wave vectors and summed over the branches, where E is a mode's energy with its zero-point part and e the atom's part of its eigenvector. These come from PET-OMat's harmonic phonons, on a mesh of 14×8×4. A finite mesh misses a little of the longest waves' motion. At 300 K the distinct sites have the following, in Å², with B = 8π²U for the mean.

| Element and Wyckoff letter | x | y | z | Least U | Middle | Greatest | Mean U | B |
| --- | --- | --- | --- | --- | --- | --- | --- | --- |
| Mn a | 0.6639 | 0.0009 | 0.1465 | 0.0061 | 0.0086 | 0.0096 | 0.0081 | 0.64 |
| Mn b | 0.8993 | 0.7398 | 0.5810 | 0.0036 | 0.0044 | 0.0053 | 0.0044 | 0.35 |
| Mn a | 0.8966 | 0.0008 | 0.8364 | 0.0039 | 0.0040 | 0.0053 | 0.0044 | 0.35 |
| Mn a | 0.9614 | 0.0008 | 0.7056 | 0.0042 | 0.0045 | 0.0047 | 0.0044 | 0.35 |
| Mn a | 0.8285 | 0.5008 | 0.4538 | 0.0051 | 0.0068 | 0.0077 | 0.0066 | 0.52 |
| Mn b | 0.5257 | 0.7556 | 0.8214 | 0.0037 | 0.0043 | 0.0057 | 0.0046 | 0.36 |
| Mn a | 0.5237 | 0.5012 | 0.5615 | 0.0037 | 0.0040 | 0.0051 | 0.0043 | 0.34 |
| Mn b | 0.8969 | 0.2430 | 0.0774 | 0.0038 | 0.0040 | 0.0058 | 0.0045 | 0.36 |
| Mn a | 0.9006 | 0.5007 | 0.3369 | 0.0038 | 0.0040 | 0.0054 | 0.0044 | 0.35 |
| Mn a | 0.9609 | 0.5007 | 0.1924 | 0.0042 | 0.0042 | 0.0047 | 0.0044 | 0.34 |
| Mn a | 0.8308 | 0.5005 | 0.1539 | 0.0069 | 0.0073 | 0.0115 | 0.0086 | 0.68 |
| Mn b | 0.5246 | 0.2587 | 0.3155 | 0.0036 | 0.0042 | 0.0058 | 0.0045 | 0.36 |
| Mn a | 0.5287 | 0.0011 | 0.0647 | 0.0038 | 0.0044 | 0.0060 | 0.0047 | 0.37 |
| Mn a | 0.5929 | 0.5008 | 0.4419 | 0.0054 | 0.0058 | 0.0058 | 0.0057 | 0.45 |
| Re a | 0.8586 | 0.5007 | 0.8086 | 0.0036 | 0.0041 | 0.0052 | 0.0043 | 0.34 |
| Re a | 0.5634 | 0.0012 | 0.5839 | 0.0034 | 0.0034 | 0.0043 | 0.0037 | 0.29 |
| Re a | 0.9771 | 0.5006 | 0.5409 | 0.0036 | 0.0037 | 0.0041 | 0.0038 | 0.30 |
| Re a | 0.5950 | 0.5009 | 0.7591 | 0.0038 | 0.0041 | 0.0047 | 0.0042 | 0.33 |
| Re a | 0.6023 | 0.0010 | 0.9358 | 0.0043 | 0.0045 | 0.0052 | 0.0047 | 0.37 |
| Re a | 0.9477 | 0.5008 | 0.8604 | 0.0035 | 0.0038 | 0.0040 | 0.0038 | 0.30 |
| Re a | 0.8289 | 0.0003 | 0.6143 | 0.0040 | 0.0043 | 0.0048 | 0.0044 | 0.35 |
| Re a | 0.5694 | 0.5011 | 0.0904 | 0.0038 | 0.0045 | 0.0061 | 0.0048 | 0.38 |
| Re a | 0.9786 | 0.0007 | 0.0413 | 0.0035 | 0.0036 | 0.0043 | 0.0038 | 0.30 |
| Re a | 0.5972 | 0.0011 | 0.2827 | 0.0043 | 0.0047 | 0.0047 | 0.0046 | 0.36 |
| Re a | 0.9472 | 0.0008 | 0.3569 | 0.0035 | 0.0039 | 0.0040 | 0.0038 | 0.30 |
| Re a | 0.8592 | 0.0009 | 0.3148 | 0.0037 | 0.0040 | 0.0042 | 0.0040 | 0.31 |
| Th a | 0.6601 | 0.0000 | 0.6414 | 0.0064 | 0.0115 | 0.0162 | 0.0114 | 0.90 |
| Th a | 0.7627 | 0.4996 | 0.6577 | 0.0053 | 0.0116 | 0.0116 | 0.0095 | 0.75 |
| Th a | 0.6715 | 0.5004 | 0.3507 | 0.0065 | 0.0093 | 0.0111 | 0.0090 | 0.71 |
| Th a | 0.6845 | 0.5008 | 0.9627 | 0.0070 | 0.0086 | 0.0114 | 0.0090 | 0.71 |
| Th a | 0.7602 | 0.0001 | 0.3085 | 0.0060 | 0.0118 | 0.0167 | 0.0115 | 0.91 |
| Th a | 0.8010 | 0.0001 | 0.9535 | 0.0059 | 0.0080 | 0.0082 | 0.0074 | 0.58 |

| T (K) | Mean U of Mn | Mean U of Re | Mean U of Th |
| --- | --- | --- | --- |
| 0 | 0.0016 | 0.0008 | 0.0012 |
| 100 | 0.0023 | 0.0016 | 0.0034 |
| 200 | 0.0036 | 0.0028 | 0.0065 |
| 300 | 0.0051 | 0.0042 | 0.0096 |
| 400 | 0.0066 | 0.0055 | 0.0128 |
| 600 | 0.0098 | 0.0082 | 0.0192 |
| 900 | 0.0146 | 0.0123 | 0.0287 |

### The strongest X-ray line, worked through

For 0 2 0, d = 2.3213 Å, so 2θ = 38.76° and sin θ/λ = 0.2154 per Å. Each element's sum is over its atoms in the calculated cell of 36, and holds their phases and thermal factors.

| Element | f (electrons) | Sum, real part | Imaginary part |
| --- | --- | --- | --- |
| Mn | 18.50 | 1.941 | 0.268 |
| Re | 62.20 | 11.762 | 1.290 |
| Th | 73.65 | 5.708 | 0.578 |

Adding f times each sum gives |F| = 1194.8 electrons. The line's strength is |F|² times the number of equivalent reflections, 2, times the Lorentz and polarisation factor (1 + cos²2θ)/(sin²θ·cos θ) = 15.5. Neutrons have the same form without the factor 1 + cos²2θ.

### Lines

From 2θ = 3.1° to 70°, 231 distinct reflections reach 1% of the strongest for X-rays or for neutrons. These are the 150 strongest. Reflections that overlap are listed apart.

| h k l | d (Å) | 2θ (°) | Equivalents | X-ray F (electrons) | X-ray strength (strongest = 100) | Neutron F (fm) | Neutron strength (strongest = 100) |
| --- | --- | --- | --- | --- | --- | --- | --- |
| 2 0 0 | 15.2054 | 5.81 | 2 | 166.4 | 97.2 | 43.9 | 100.0 |
| 0 0 1 | 8.1395 | 10.86 | 2 | 64.7 | 4.2 | 21.9 | 7.1 |
| 2 0 −1 | 7.6489 | 11.56 | 2 | 62.2 | 3.4 | 8.9 | 1.1 |
| 4 0 0 | 7.6027 | 11.63 | 2 | 152.3 | 20.1 | 13.1 | 2.2 |
| 4 0 −1 | 6.0040 | 14.74 | 2 | 93.3 | 4.7 | 18.0 | 2.6 |
| 4 0 1 | 5.1953 | 17.05 | 2 | 53.8 | 1.2 | 21.7 | 2.9 |
| 6 0 0 | 5.0685 | 17.48 | 2 | 126.5 | 6.1 | 55.5 | 17.9 |
| 1 1 0 | 4.5889 | 19.33 | 4 | 70.4 | 3.1 | 19.4 | 3.6 |
| 3 1 0 | 4.2198 | 21.04 | 4 | 131.9 | 9.0 | 35.9 | 10.5 |
| 2 0 −2 | 4.0809 | 21.76 | 2 | 136.4 | 4.5 | 49.2 | 9.2 |
| 6 0 1 | 4.0488 | 21.94 | 2 | 72.7 | 1.3 | 26.6 | 2.6 |
| 1 1 −1 | 4.0347 | 22.01 | 4 | 95.9 | 4.3 | 24.7 | 4.6 |
| 1 1 1 | 3.9611 | 22.43 | 4 | 265.3 | 31.8 | 86.1 | 53.2 |
| 3 1 −1 | 3.8412 | 23.14 | 4 | 140.3 | 8.3 | 36.8 | 9.1 |
| 4 0 −2 | 3.8245 | 23.24 | 2 | 254.5 | 13.6 | 86.7 | 25.2 |
| 8 0 0 | 3.8013 | 23.38 | 2 | 187.3 | 7.3 | 74.6 | 18.4 |
| 5 1 0 | 3.6890 | 24.11 | 4 | 219.4 | 18.7 | 44.3 | 12.2 |
| 3 1 1 | 3.6580 | 24.31 | 4 | 71.9 | 2.0 | 45.9 | 12.9 |
| 8 0 −1 | 3.6518 | 24.35 | 2 | 112.8 | 2.4 | 29.1 | 2.6 |
| 5 1 −1 | 3.4759 | 25.61 | 4 | 122.9 | 5.2 | 19.7 | 2.2 |
| 6 0 −2 | 3.4231 | 26.01 | 2 | 201.3 | 6.7 | 51.9 | 7.2 |
| 5 1 1 | 3.2550 | 27.38 | 4 | 378.2 | 42.5 | 69.3 | 23.5 |
| 7 1 0 | 3.1709 | 28.12 | 4 | 117.2 | 3.9 | 6.8 | 0.2 |
| 7 1 −1 | 3.0655 | 29.11 | 4 | 146.4 | 5.6 | 24.3 | 2.6 |
| 10 0 0 | 3.0411 | 29.35 | 2 | 444.5 | 25.4 | 97.1 | 20.2 |
| 3 1 −2 | 3.0209 | 29.55 | 4 | 284.7 | 20.5 | 31.2 | 4.1 |
| 10 0 −1 | 2.9936 | 29.82 | 2 | 225.3 | 6.3 | 38.1 | 3.0 |
| 5 1 −2 | 2.8601 | 31.25 | 4 | 489.0 | 53.6 | 71.1 | 19.2 |
| 7 1 1 | 2.8550 | 31.31 | 4 | 405.8 | 36.8 | 53.7 | 10.9 |
| 3 1 2 | 2.8456 | 31.41 | 4 | 140.9 | 4.4 | 10.6 | 0.4 |
| 2 0 −3 | 2.7401 | 32.65 | 2 | 277.9 | 7.9 | 45.1 | 3.6 |
| 9 1 0 | 2.7310 | 32.77 | 4 | 79.0 | 1.3 | 33.5 | 3.9 |
| 10 0 1 | 2.7231 | 32.86 | 2 | 306.5 | 9.4 | 55.7 | 5.4 |
| 0 0 3 | 2.7132 | 32.99 | 2 | 455.7 | 20.7 | 86.5 | 12.9 |
| 9 1 −1 | 2.6850 | 33.34 | 4 | 214.1 | 8.9 | 37.5 | 4.7 |
| 7 1 −2 | 2.6392 | 33.94 | 4 | 389.7 | 28.5 | 52.1 | 8.9 |
| 10 0 −2 | 2.6240 | 34.14 | 2 | 170.4 | 2.7 | 19.9 | 0.6 |
| 5 1 2 | 2.6219 | 34.17 | 4 | 259.5 | 12.4 | 29.6 | 2.8 |
| 2 0 3 | 2.6068 | 34.37 | 2 | 358.2 | 11.7 | 54.2 | 4.7 |
| 8 0 2 | 2.5977 | 34.50 | 2 | 293.0 | 7.8 | 43.6 | 3.0 |
| 12 0 0 | 2.5342 | 35.39 | 2 | 324.7 | 9.0 | 46.2 | 3.2 |
| 9 1 1 | 2.5029 | 35.85 | 4 | 386.4 | 24.8 | 58.2 | 10.0 |
| 7 1 2 | 2.3830 | 37.72 | 4 | 324.8 | 15.7 | 49.0 | 6.5 |
| 11 1 0 | 2.3746 | 37.86 | 4 | 186.5 | 5.1 | 29.5 | 2.3 |
| 1 1 −3 | 2.3578 | 38.14 | 4 | 737.6 | 79.0 | 107.3 | 30.3 |
| 3 1 −3 | 2.3468 | 38.32 | 4 | 502.2 | 36.2 | 76.3 | 15.2 |
| 12 0 1 | 2.3264 | 38.67 | 2 | 241.6 | 4.1 | 24.2 | 0.8 |
| 0 2 0 | 2.3213 | 38.76 | 2 | 1194.8 | 100.0 | 160.7 | 33.1 |
| 12 0 −2 | 2.3054 | 39.04 | 2 | 840.3 | 48.7 | 108.5 | 14.9 |
| 10 0 2 | 2.2835 | 39.43 | 2 | 344.3 | 8.0 | 13.2 | 0.2 |
| 5 1 −3 | 2.2827 | 39.44 | 4 | 273.4 | 10.1 | 30.8 | 2.4 |
| 3 1 3 | 2.2225 | 40.56 | 4 | 243.7 | 7.5 | 35.9 | 3.0 |
| 11 1 1 | 2.2074 | 40.85 | 4 | 817.3 | 83.3 | 111.0 | 28.7 |
| 7 1 −3 | 2.1775 | 41.43 | 4 | 138.8 | 2.3 | 22.6 | 1.2 |
| 14 0 0 | 2.1722 | 41.54 | 2 | 428.8 | 11.0 | 22.5 | 0.6 |
| 11 1 −2 | 2.1711 | 41.56 | 4 | 282.7 | 9.6 | 36.4 | 3.0 |
| 9 1 2 | 2.1548 | 41.89 | 4 | 164.5 | 3.2 | 21.4 | 1.0 |
| 6 2 0 | 2.1099 | 42.83 | 4 | 318.5 | 11.4 | 15.2 | 0.5 |
| 5 1 3 | 2.1001 | 43.04 | 4 | 572.1 | 36.3 | 37.2 | 2.9 |
| 13 1 −1 | 2.0885 | 43.29 | 4 | 561.4 | 34.5 | 42.2 | 3.7 |
| 8 0 3 | 2.0718 | 43.65 | 2 | 211.3 | 2.4 | 33.0 | 1.1 |
| 2 0 −4 | 2.0562 | 44.00 | 2 | 282.9 | 4.2 | 10.7 | 0.1 |
| 9 1 −3 | 2.0475 | 44.20 | 4 | 622.8 | 40.5 | 34.6 | 2.4 |
| 14 0 −2 | 2.0424 | 44.32 | 2 | 449.7 | 10.5 | 62.9 | 4.0 |
| 0 0 4 | 2.0349 | 44.49 | 2 | 456.4 | 10.7 | 23.7 | 0.6 |
| 12 0 2 | 2.0244 | 44.73 | 2 | 477.5 | 11.6 | 31.7 | 1.0 |
| 2 2 −2 | 2.0173 | 44.90 | 4 | 326.7 | 10.8 | 10.0 | 0.2 |
| 6 0 −4 | 1.9900 | 45.55 | 2 | 233.5 | 2.7 | 35.7 | 1.2 |
| 4 2 −2 | 1.9839 | 45.70 | 4 | 500.1 | 24.2 | 29.4 | 1.7 |
| 2 2 2 | 1.9806 | 45.78 | 4 | 209.3 | 4.2 | 24.9 | 1.2 |
| 8 2 0 | 1.9805 | 45.78 | 4 | 429.5 | 17.8 | 16.6 | 0.5 |
| 2 0 4 | 1.9798 | 45.80 | 2 | 453.0 | 9.9 | 20.5 | 0.4 |
| 13 1 −2 | 1.9633 | 46.20 | 4 | 209.7 | 4.2 | 22.1 | 0.9 |
| 7 1 3 | 1.9623 | 46.23 | 4 | 437.3 | 18.1 | 23.2 | 1.0 |
| 6 2 −2 | 1.9206 | 47.29 | 4 | 330.5 | 9.8 | 25.1 | 1.1 |
| 4 2 2 | 1.9153 | 47.43 | 4 | 305.9 | 8.3 | 45.2 | 3.7 |
| 8 0 −4 | 1.9122 | 47.51 | 2 | 402.8 | 7.2 | 58.3 | 3.0 |
| 11 1 −3 | 1.9075 | 47.64 | 4 | 334.0 | 9.8 | 27.9 | 1.4 |
| 16 0 0 | 1.9007 | 47.82 | 2 | 193.7 | 1.6 | 74.0 | 4.9 |
| 10 0 3 | 1.8936 | 48.01 | 2 | 229.8 | 2.3 | 30.8 | 0.8 |
| 15 1 −1 | 1.8650 | 48.79 | 4 | 343.5 | 9.9 | 20.9 | 0.7 |
| 10 2 0 | 1.8445 | 49.37 | 4 | 534.4 | 23.2 | 61.7 | 6.4 |
| 10 2 −1 | 1.8337 | 49.68 | 4 | 200.5 | 3.2 | 35.2 | 2.1 |
| 6 2 2 | 1.8290 | 49.82 | 4 | 225.1 | 4.0 | 45.2 | 3.4 |
| 16 0 −2 | 1.8259 | 49.91 | 2 | 313.8 | 3.9 | 40.3 | 1.3 |
| 9 1 3 | 1.8218 | 50.03 | 4 | 200.6 | 3.2 | 26.0 | 1.1 |
| 10 0 −4 | 1.8164 | 50.18 | 2 | 266.6 | 2.8 | 65.3 | 3.5 |
| 14 0 2 | 1.8110 | 50.34 | 2 | 337.8 | 4.4 | 34.7 | 1.0 |
| 6 0 4 | 1.8008 | 50.65 | 2 | 292.9 | 3.3 | 24.8 | 0.5 |
| 2 2 −3 | 1.7709 | 51.57 | 4 | 235.6 | 4.1 | 43.7 | 3.0 |
| 10 2 1 | 1.7660 | 51.72 | 4 | 266.6 | 5.2 | 54.4 | 4.6 |
| 0 2 3 | 1.7640 | 51.78 | 4 | 389.9 | 11.1 | 84.7 | 11.1 |
| 15 1 1 | 1.7612 | 51.87 | 4 | 180.8 | 2.4 | 28.7 | 1.3 |
| 10 2 −2 | 1.7379 | 52.62 | 4 | 284.9 | 5.7 | 48.8 | 3.6 |
| 2 2 3 | 1.7337 | 52.76 | 4 | 320.1 | 7.2 | 49.8 | 3.7 |
| 12 0 3 | 1.7318 | 52.82 | 2 | 259.9 | 2.4 | 47.5 | 1.7 |
| 8 2 2 | 1.7306 | 52.86 | 4 | 250.6 | 4.4 | 42.6 | 2.7 |
| 5 1 4 | 1.7195 | 53.23 | 4 | 228.8 | 3.6 | 42.1 | 2.6 |
| 12 2 0 | 1.7111 | 53.51 | 4 | 295.7 | 5.9 | 40.8 | 2.5 |
| 8 0 4 | 1.6953 | 54.05 | 2 | 205.5 | 1.4 | 125.1 | 11.3 |
| 17 1 −1 | 1.6798 | 54.59 | 4 | 265.5 | 4.6 | 42.3 | 2.5 |
| 12 2 1 | 1.6427 | 55.93 | 4 | 196.0 | 2.4 | 26.5 | 1.0 |
| 7 1 4 | 1.6363 | 56.17 | 4 | 203.4 | 2.5 | 28.1 | 1.1 |
| 12 2 −2 | 1.6351 | 56.21 | 4 | 504.3 | 15.4 | 162.8 | 36.0 |
| 10 2 2 | 1.6275 | 56.50 | 4 | 151.7 | 1.4 | 50.4 | 3.4 |
| 14 0 −4 | 1.6048 | 57.37 | 2 | 143.9 | 0.6 | 64.3 | 2.7 |
| 10 0 4 | 1.5887 | 58.00 | 2 | 475.6 | 6.4 | 138.4 | 12.4 |
| 13 1 3 | 1.5609 | 59.14 | 4 | 215.0 | 2.5 | 37.1 | 1.7 |
| 3 1 −5 | 1.5502 | 59.59 | 4 | 279.9 | 4.2 | 73.1 | 6.6 |
| 5 1 −5 | 1.5397 | 60.04 | 4 | 243.3 | 3.1 | 67.6 | 5.6 |
| 2 2 −4 | 1.5389 | 60.07 | 4 | 126.0 | 0.8 | 43.4 | 2.3 |
| 14 2 −2 | 1.5327 | 60.34 | 4 | 272.2 | 3.8 | 94.5 | 10.9 |
| 0 2 4 | 1.5304 | 60.44 | 4 | 189.5 | 1.8 | 80.3 | 7.8 |
| 12 2 2 | 1.5253 | 60.66 | 4 | 193.7 | 1.9 | 87.9 | 9.3 |
| 1 3 1 | 1.5164 | 61.06 | 4 | 202.7 | 2.1 | 84.5 | 8.5 |
| 12 2 −3 | 1.5152 | 61.11 | 4 | 175.3 | 1.5 | 43.7 | 2.3 |
| 7 1 −5 | 1.5142 | 61.16 | 4 | 345.1 | 6.0 | 80.3 | 7.7 |
| 19 1 0 | 1.5128 | 61.22 | 4 | 222.0 | 2.5 | 31.5 | 1.2 |
| 2 2 4 | 1.5064 | 61.51 | 4 | 226.7 | 2.5 | 62.6 | 4.6 |
| 16 0 −4 | 1.5010 | 61.75 | 2 | 156.1 | 0.6 | 72.3 | 3.1 |
| 3 3 1 | 1.4975 | 61.91 | 4 | 86.7 | 0.4 | 45.3 | 2.4 |
| 3 1 5 | 1.4892 | 62.30 | 4 | 221.8 | 2.4 | 48.1 | 2.7 |
| 19 1 −2 | 1.4855 | 62.47 | 4 | 235.0 | 2.6 | 48.4 | 2.7 |
| 15 1 −4 | 1.4719 | 63.11 | 4 | 284.0 | 3.8 | 42.2 | 2.0 |
| 5 3 1 | 1.4655 | 63.42 | 4 | 305.1 | 4.3 | 59.3 | 4.0 |
| 19 1 1 | 1.4523 | 64.07 | 4 | 442.9 | 8.9 | 102.7 | 11.8 |
| 15 1 3 | 1.4464 | 64.36 | 4 | 236.6 | 2.5 | 49.2 | 2.7 |
| 5 1 5 | 1.4436 | 64.50 | 4 | 276.7 | 3.4 | 42.4 | 2.0 |
| 16 2 −2 | 1.4345 | 64.95 | 4 | 242.5 | 2.6 | 49.4 | 2.7 |
| 10 2 −4 | 1.4301 | 65.18 | 4 | 284.2 | 3.5 | 41.9 | 1.9 |
| 14 2 2 | 1.4275 | 65.31 | 4 | 181.5 | 1.4 | 67.0 | 4.9 |
| 5 3 −2 | 1.4234 | 65.53 | 4 | 373.4 | 6.0 | 65.6 | 4.6 |
| 7 3 1 | 1.4228 | 65.56 | 4 | 291.6 | 3.7 | 55.3 | 3.3 |
| 18 0 −4 | 1.4029 | 66.61 | 2 | 262.2 | 1.4 | 67.6 | 2.4 |
| 7 3 −2 | 1.3936 | 67.11 | 4 | 296.4 | 3.6 | 49.6 | 2.6 |
| 12 2 3 | 1.3878 | 67.43 | 4 | 229.1 | 2.1 | 47.4 | 2.3 |
| 17 1 −4 | 1.3847 | 67.60 | 4 | 267.9 | 2.9 | 35.1 | 1.3 |
| 21 1 0 | 1.3821 | 67.74 | 4 | 271.7 | 3.0 | 42.1 | 1.8 |
| 9 3 1 | 1.3724 | 68.29 | 4 | 317.6 | 4.0 | 54.6 | 3.0 |
| 13 1 −5 | 1.3722 | 68.30 | 4 | 600.0 | 14.2 | 103.5 | 10.9 |
| 13 1 4 | 1.3720 | 68.31 | 4 | 245.6 | 2.4 | 34.2 | 1.2 |
| 22 0 −2 | 1.3703 | 68.41 | 2 | 388.8 | 3.0 | 80.6 | 3.3 |
| 4 0 −6 | 1.3700 | 68.42 | 2 | 519.8 | 5.3 | 91.2 | 4.2 |
| 8 2 4 | 1.3690 | 68.48 | 4 | 406.5 | 6.5 | 67.1 | 4.6 |
| 2 0 −6 | 1.3688 | 68.49 | 2 | 565.5 | 6.3 | 94.2 | 4.5 |
| 20 0 2 | 1.3615 | 68.91 | 2 | 467.0 | 4.2 | 81.4 | 3.3 |
| 7 3 2 | 1.3516 | 69.49 | 4 | 249.7 | 2.4 | 46.5 | 2.2 |
| 1 3 −3 | 1.3470 | 69.76 | 4 | 585.4 | 12.9 | 105.2 | 11.0 |
| 3 3 −3 | 1.3449 | 69.89 | 4 | 414.5 | 6.5 | 71.4 | 5.0 |
| 18 2 −2 | 1.3425 | 70.03 | 4 | 257.7 | 2.5 | 16.8 | 0.3 |

## Limits

Texture, absorption, anomalous scattering and diffuse scattering are left out. The peaks' angles have no error bar, since PET-OMat's relaxed structure is too far from DFT's for their lines to be compared. Each ordering is periodic, so lines that come only from its order would be weaker, broader or absent in a disordered sample. The neutron pattern is the nuclei's alone, with no magnetic lines. For these phonons DFT's structure of ordering F3-1 was relaxed afresh in PET-OMat, which changed it by −2.0% in volume and up to 0.43 Å in an atom's place. Only the thermal motion and expansion come from the result, which can differ from the search's structure too. As relaxed in the potential, ordering F3-3 has only the symmetry P1 within the tolerance used, so tensors' entries that DFT's Cm forbids, and small differences between its equal sites, shouldn't be trusted. This potential isn't exactly invariant under rotation, so that need not be a real distortion. Fluorescence from Mn would raise the background at this wavelength (copper Kα₁).
